# The vibrations of Sr4Cu8Si5Se3O24

The nominal charges in Sr4Cu8Si5Se3O24 are Sr +2, Cu +1, Si +4, Se +4 and O -2. These are the harmonic vibrations of its low states, in a learned interatomic potential.

## S1, at 0.0 meV/atom

Harmonic phonons, in a supercell of 88 atoms: the mean frequency is 11.72 THz and the highest 32.55 THz.
This small supercell only interpolates most wave vectors, so imaginary modes in it are weak evidence of instability. They came out at q = (0, 0.5, 0), 1.37i THz (its cell is too large to follow); q = (0, 0.5, 0.5), 1.14i THz (its cell is too large to follow); q = (0.5, 0, 0.5), 0.87i THz (its cell is too large to follow).
On the mesh, 0.7% of the modes came out below 0.3i THz. Imaginary modes count as real in what follows.
The zero-point energy is 72.8 meV/atom. The vibrational free energy is 35.4 meV/atom at 300 K and -193.1 at 900 K, with entropies of 2.80 and 5.64 k per atom.

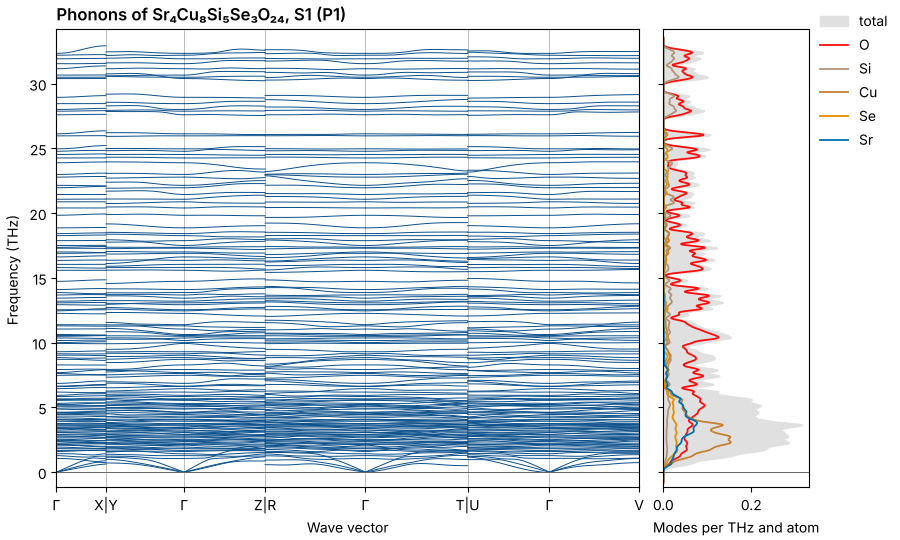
The phonon dispersion of S1, the lowest state, and its density of states by element, from finite displacements in a supercell of 1408 atoms in the learned potential, with no splitting of longitudinal and transverse optical modes at Γ. No branch is imaginary by more than 0.1i THz. The search's smaller supercell had given 1.37i THz at q = (0, 0.5, 0), which this one doesn't bear out. The top tenth of the frequency range, which ends near 32.9 THz, is 69% O and 30% Si by kinetic energy, and the lowest 15% of the modes are 48% Cu, 21% O and 16% Sr.

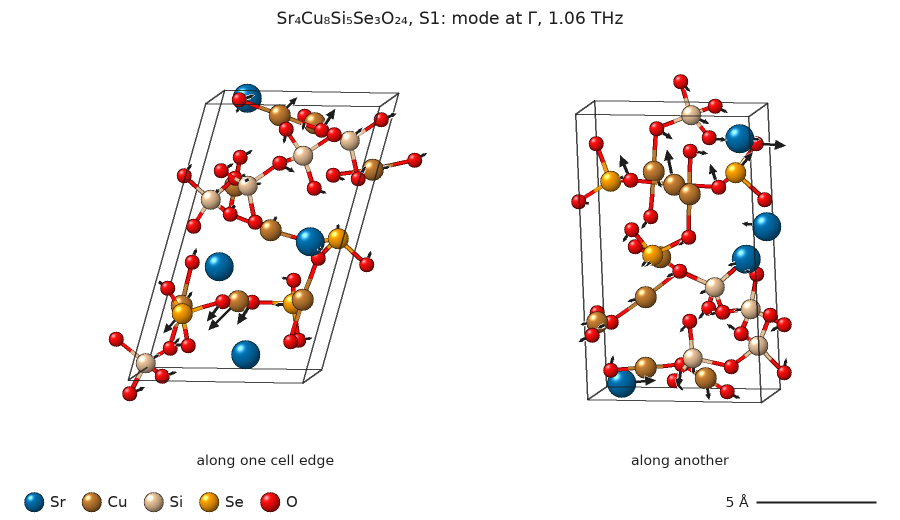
The lowest optical mode at Γ, in S1: 1.06 THz (35 cm⁻¹). By kinetic energy it is 41% Cu, 21% Sr, 21% O and 13% Se. The arrows give the atoms' displacements, much enlarged and seen along two edges of the cell. Those under 15% of the largest are left out.

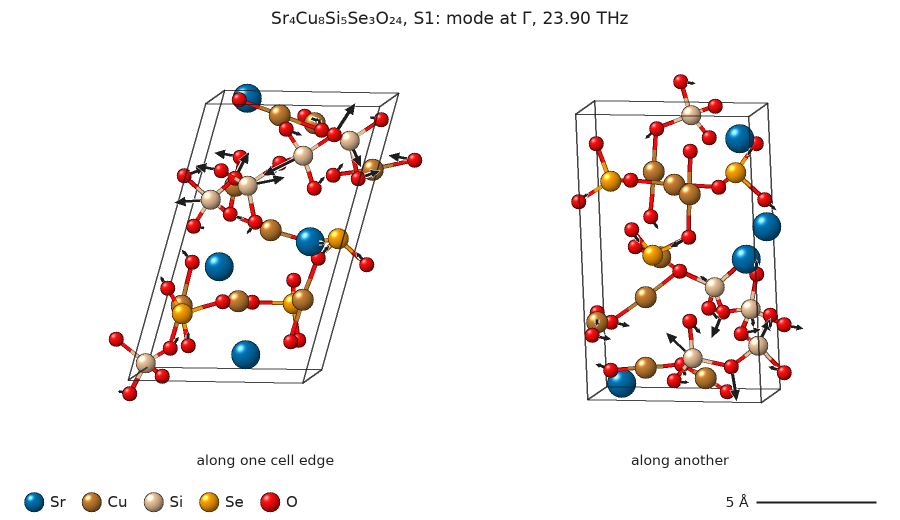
The mode at Γ in which Si carries most of the motion, in S1: 23.90 THz (797 cm⁻¹). By kinetic energy it is 64% Si and 35% O. The arrows give the atoms' displacements, much enlarged and seen along two edges of the cell. Those under 15% of the largest are left out.

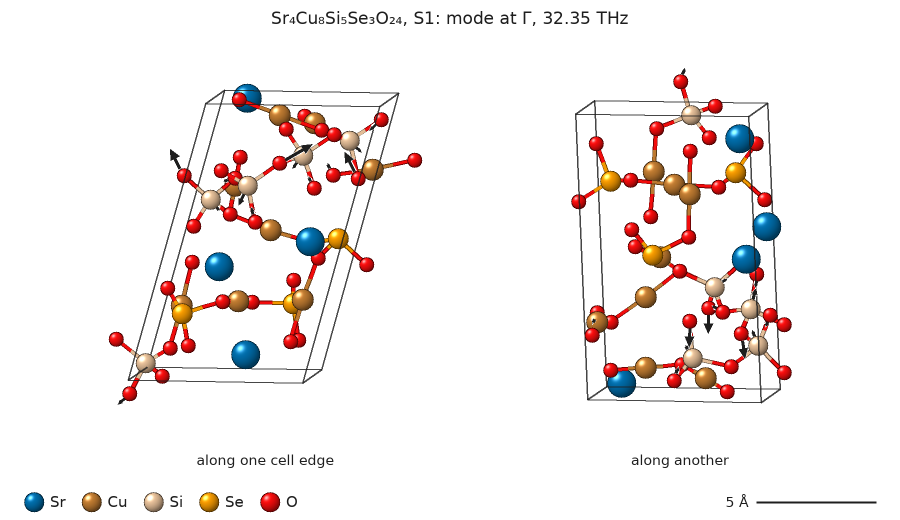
The highest mode at Γ, in S1: 32.35 THz (1079 cm⁻¹). By kinetic energy it is 75% O and 25% Si. The arrows give the atoms' displacements, much enlarged and seen along two edges of the cell. Those under 15% of the largest are left out.

## S2, at +1.1 meV/atom

Harmonic phonons, in a supercell of 88 atoms: the mean frequency is 11.59 THz and the highest 33.96 THz.
This small supercell only interpolates most wave vectors, so imaginary modes in it are weak evidence of instability. They came out at q = (0.5, 0, 0.5), 1.22i THz (its cell is too large to follow); q = (0.5, 0, 0), 1.16i THz (its cell is too large to follow); q = (0, 0.5, 0), 0.96i THz (its cell is too large to follow); q = (0, 0.5, 0.5), 0.91i THz (its cell is too large to follow).
On the mesh, 0.9% of the modes came out below 0.3i THz. Imaginary modes count as real in what follows.
The zero-point energy is 72.0 meV/atom. The vibrational free energy is 34.6 meV/atom at 300 K and -194.6 at 900 K, with entropies of 2.81 and 5.66 k per atom.

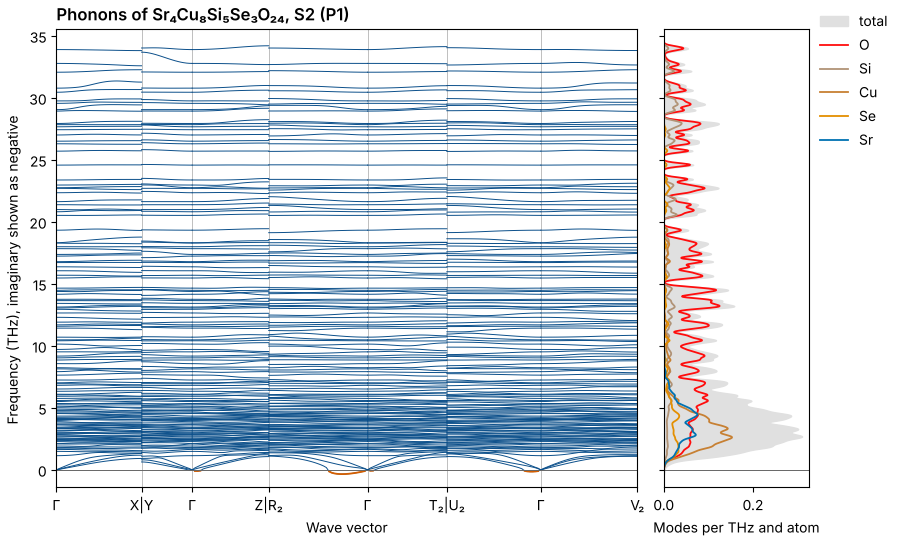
The phonon dispersion of S2, at +1.1 meV/atom, and its density of states by element, from finite displacements in a supercell of 704 atoms in the learned potential, with no splitting of longitudinal and transverse optical modes at Γ. A branch dips to 0.35i THz, but only where it is interpolated: at the wave vectors that the supercell holds, none is imaginary. The search's smaller supercell had given 1.22i THz at q = (0.5, 0, 0.5), which this one doesn't bear out. The top tenth of the frequency range, which ends near 34.2 THz, is 72% O and 27% Si by kinetic energy, and the lowest 15% of the modes are 44% Cu, 22% O and 17% Sr.

## S3, at +1.4 meV/atom

Harmonic phonons, in a supercell of 88 atoms: the mean frequency is 11.67 THz and the highest 33.03 THz.
This small supercell only interpolates most wave vectors, so imaginary modes in it are weak evidence of instability. They came out at q = (0, 0.5, 0.5), 1.03i THz (its cell is too large to follow); q = (0, 0.5, 0), 0.98i THz (its cell is too large to follow); q = (0.5, 0, 0.5), 0.86i THz (its cell is too large to follow); q = (0.5, 0, 0), 0.44i THz (its cell is too large to follow).
On the mesh, 0.6% of the modes came out below 0.3i THz. Imaginary modes count as real in what follows.
The zero-point energy is 72.4 meV/atom. The vibrational free energy is 35.2 meV/atom at 300 K and -193.3 at 900 K, with entropies of 2.80 and 5.64 k per atom.

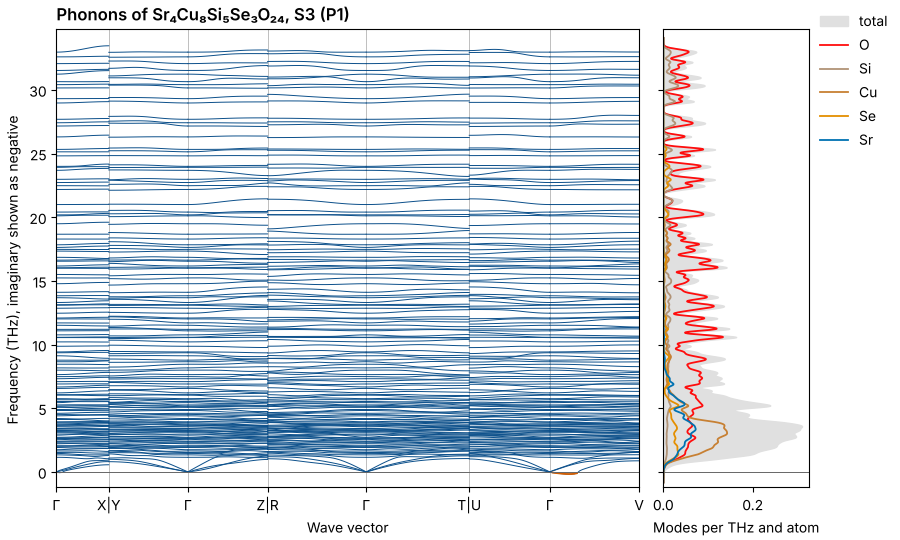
The phonon dispersion of S3, at +1.4 meV/atom, and its density of states by element, from finite displacements in a supercell of 1408 atoms in the learned potential, with no splitting of longitudinal and transverse optical modes at Γ. A branch dips to 0.17i THz, but only where it is interpolated: at the wave vectors that the supercell holds, none is imaginary. The search's smaller supercell had given 1.03i THz at q = (0, 0.5, 0.5), which this one doesn't bear out. The top tenth of the frequency range, which ends near 33.4 THz, is 70% O and 30% Si by kinetic energy, and the lowest 15% of the modes are 42% Cu, 23% O and 18% Sr.
